# The orderings of CaSm5Po4P3 on framework F2

The nominal charges in CaSm5Po4P3 are Ca +2, Sm +3, Po -2 and P -3. This lists ways in which its elements can be arranged on one framework, each relaxed, atoms and cell together. These energies come from the open learned potential PET-MAD (pet-mad-s v1.6.0), an open potential that learned r²SCAN, not from DFT, and are for static structures at zero pressure.

Framework F2 was taken from state S8. In its cell of 52 atoms, P and Po share sites and Ca and Sm share sites, which gives 323261568630 arrangements. With the shared sites taken as alike it has space group Cm, and 2 symmetry operations map the cell on itself. 416 distinct ones were relaxed. A lattice cluster expansion proposed most of them, by importance sampling, but every energy is the potential's own. In 32 the atoms left the framework as they relaxed.

The mean cell, in Å and degrees: a 8.453, b 8.447, c 24.342, α 85.3, β 99.8, γ 119.7
Every site is shared.
The shared sites:
1 0.409 0.122 0.058
2 0.599 0.786 0.767
3 0.504 0.951 0.913
4 0.322 0.783 0.197
5 0.219 0.953 0.343
6 0.697 0.110 0.622
7 0.449 0.782 0.480
8 0.701 0.278 0.984
9 0.575 0.131 0.404
10 0.394 0.950 0.693
11 0.799 0.122 0.842
12 0.611 0.951 0.128
13 0.320 0.950 0.551
14 0.412 0.617 0.056
15 0.599 0.283 0.766
16 0.507 0.449 0.912
17 0.319 0.287 0.202
18 0.718 0.951 0.344
19 0.188 0.116 0.624
20 0.468 0.278 0.486
21 0.701 0.784 0.982
22 0.527 0.620 0.281
23 0.896 0.947 0.698
24 0.310 0.116 0.840
25 0.118 0.949 0.134
26 0.823 0.942 0.542
27 0.911 0.620 0.057
28 0.099 0.285 0.768
29 0.007 0.456 0.913
30 0.817 0.282 0.199
31 0.728 0.451 0.340
32 0.197 0.615 0.623
33 0.953 0.287 0.479
34 0.212 0.789 0.985
35 0.084 0.626 0.402
36 0.892 0.448 0.691
37 0.313 0.621 0.841
38 0.119 0.454 0.129
39 0.826 0.451 0.551
40 0.911 0.116 0.055
41 0.101 0.779 0.767
42 0.006 0.948 0.911
43 0.811 0.790 0.199
44 0.224 0.455 0.341
45 0.690 0.621 0.622
46 0.962 0.772 0.484
47 0.208 0.286 0.983
48 0.020 0.120 0.280
49 0.395 0.450 0.695
50 0.798 0.613 0.838
51 0.617 0.452 0.133
52 0.323 0.440 0.547

Each line gives the elements on the shared sites in that order, the space group before relaxing if it isn't P1, the number of arrangements that symmetry makes the same as this one, the relaxed volume in Å³/atom, and the energy in meV per atom above the lowest state of CaSm5Po4P3 that the search found. These are the 100 lowest of the 416, in no order.

P Po P Po Po P Po Ca Sm Sm Sm Sm Sm P Po Po Po Po P Po Ca Sm Sm Sm Sm Sm P Po P P Po P Po Ca Sm Sm Sm Sm Sm P Po P Po Po P Po Ca Sm Sm Sm Sm Sm, ×2, 28.40, +18.0
Po Po P Po Po P Po Ca Sm Sm Sm Sm Sm Po Po P Po Po P Po Ca Sm Sm Sm Sm Sm P P P Po Po P Po Ca Sm Sm Sm Sm Sm P P P Po Po P Po Ca Sm Sm Sm Sm Sm, ×2, 28.41, +18.7
P Po P Po Po P Po Sm Sm Sm Sm Sm Sm P P P Po Po P Po Ca Sm Sm Sm Sm Sm P Po P Po Po P Po Ca Ca Sm Sm Sm Sm Po Po P Po Po P Po Ca Sm Sm Sm Sm Sm, ×2, 28.20, +26.7
P Po P Po Po P Po Ca Sm Sm Sm Sm Sm P Po P Po Po P P Ca Sm Sm Sm Sm Sm P Po P Po Po Po Po Ca Sm Sm Sm Sm Sm P Po P Po Po P Po Ca Sm Sm Sm Sm Sm, ×2, 28.58, +28.5
P P P Po Po P Po Sm Sm Sm Ca Sm Sm P Po P Po Po P Po Ca Sm Sm Sm Sm Sm P Po P Po Po P Po Ca Sm Sm Sm Sm Sm Po Po P Po Po P Po Ca Sm Sm Sm Sm Sm, ×2, 28.27, +23.4
Po Po P Po Po P Po Ca Sm Sm Sm Sm Sm P P P Po Po P Po Ca Sm Sm Sm Sm Sm P Po P Po Po P Po Ca Sm Sm Sm Sm Sm Po P P Po Po P Po Ca Sm Sm Sm Sm Sm, ×2, 28.46, +16.9
Po Po P Po Po P Po Ca Sm Sm Sm Sm Sm P P P Po Po P Po Ca Sm Sm Sm Sm Sm Po Po P Po Po P Po Ca Sm Sm Sm Sm Sm P Po P Po Po P P Ca Sm Sm Sm Sm Sm, ×2, 28.51, +20.1
Po Po Po Po Po P Po Ca Sm Sm Sm Sm Sm Po P P Po Po P Po Ca Sm Sm Sm Sm Sm P Po P Po Po P Po Ca Sm Sm Sm Sm Sm P P P Po Po P P Ca Sm Sm Sm Sm Sm, ×2, 28.48, +31.2
P Po P Po Po P Po Ca Sm Sm Sm Sm Sm P P P Po Po P Po Ca Sm Sm Sm Sm Sm Po Po P Po Po P Po Ca Sm Sm Sm Sm Sm Po Po P Po Po P P Ca Sm Sm Sm Sm Sm, ×2, 28.43, +21.1
Po Po P Po Po P Po Ca Sm Sm Sm Sm Sm P Po P Po Po P Po Ca Sm Sm Sm Sm Sm Po Po P Po Po P Po Ca Sm Sm Sm Sm Sm P P P Po Po P P Ca Sm Sm Sm Sm Sm, ×2, 28.51, +20.9
P Po P Po Po P Po Ca Sm Sm Sm Ca Sm P Po Po Po Po P Po Ca Sm Sm Sm Sm Sm P Po P Po Po P Po Ca Sm Sm Sm Sm Sm P Po P Po Po P P Sm Sm Sm Sm Sm Sm, ×2, 28.49, +20.4
Po Po Po P Po P Po Ca Sm Sm Sm Sm Sm Po P P Po Po P Po Ca Sm Sm Sm Sm Sm P P P Po Po P Po Ca Sm Sm Sm Sm Sm P Po P Po Po P Po Ca Sm Sm Sm Sm Sm, ×2, 28.46, +20.9
P P P Po Po P Po Ca Sm Sm Sm Sm Sm P P Po Po Po P Po Ca Sm Sm Sm Sm Sm P Po P Po Po P Po Ca Sm Sm Sm Sm Sm P Po Po Po Po P Po Ca Sm Sm Sm Sm Sm, ×2, 28.28, +17.9
Po Po P Po Po P Po Ca Sm Sm Sm Sm Sm P Po P Po Po P Po Ca Sm Sm Sm Sm Sm P P P Po Po P Po Sm Sm Sm Ca Sm Sm P Po P Po Po P Po Ca Sm Sm Sm Sm Sm, ×2, 28.34, +23.4
P Po P Po Po P Po Ca Sm Sm Sm Sm Sm P Po P Po Po P Po Ca Sm Sm Sm Sm Sm P Po P Po Po P Po Ca Sm Sm Sm Sm Sm P Po P Po Po P Po Ca Sm Sm Sm Sm Sm, Cm, ×1, 28.34, +5.7
P Po P Po Po P Po Ca Sm Sm Sm Sm Sm P Po P P Po P Po Ca Sm Sm Sm Sm Sm Po P P Po Po P Po Ca Sm Sm Sm Sm Sm Po Po P Po Po P Po Ca Sm Sm Sm Sm Sm, ×2, 28.36, +15.2
P P P Po Po P Po Ca Sm Sm Sm Sm Sm P Po P Po Po P Po Ca Sm Sm Sm Sm Sm P Po P Po Po P Po Ca Sm Sm Sm Sm Sm P Po Po Po Po P Po Ca Sm Sm Sm Sm Sm, ×2, 28.31, +15.0
P Po P Po Po P Po Sm Sm Sm Sm Sm Sm Po Po P Po Po P Po Sm Sm Sm Ca Sm Sm Po P P Po Po P Po Ca Sm Sm Ca Sm Sm P P P Po Po P Po Ca Sm Sm Sm Sm Sm, ×2, 28.36, +25.3
P P Po Po Po P Po Ca Sm Sm Sm Sm Sm Po Po Po Po Po P Po Ca Sm Sm Sm Sm Sm P P P Po Po P Po Ca Sm Sm Sm Sm Sm P P P Po Po P Po Ca Sm Sm Sm Sm Sm, ×2, 28.29, +15.0
Po Po P Po Po P Po Ca Sm Sm Sm Sm Sm P P P Po Po P Po Ca Sm Sm Sm Sm Sm P Po P Po Po P Po Ca Sm Sm Sm Sm Sm P P Po Po Po P Po Ca Sm Sm Sm Sm Sm, ×2, 28.39, +12.6
P P P Po Po P Po Ca Sm Sm Sm Sm Sm Po P P Po Po P Po Sm Sm Sm Sm Sm Sm Po P P Po Po P Po Sm Sm Sm Sm Ca Sm P Po Po Po Po P Po Ca Sm Sm Sm Ca Sm, ×2, 28.30, +29.9
P P P Po Po P Po Ca Sm Sm Sm Sm Sm P Po Po Po Po P Po Ca Sm Sm Sm Sm Sm P Po P Po Po P Po Ca Sm Sm Sm Sm Sm Po P P Po Po P Po Ca Sm Sm Sm Sm Sm, ×2, 28.38, +17.1
P Po Po Po Po P P Ca Sm Sm Sm Sm Sm P Po P Po Po P Po Ca Sm Sm Sm Sm Sm Po P P Po Po P Po Ca Sm Sm Sm Sm Sm P Po P Po Po P Po Ca Sm Sm Sm Sm Sm, ×2, 28.41, +22.0
Po Po P Po Po P Po Ca Sm Sm Sm Sm Sm P Po P Po Po P P Ca Sm Sm Sm Sm Sm P Po P Po Po P Po Ca Sm Sm Sm Sm Sm Po Po P Po Po P P Ca Sm Sm Sm Sm Sm, ×2, 28.61, +18.2
P P P Po Po P Po Ca Sm Sm Sm Sm Sm Po P Po Po Po P Po Sm Sm Sm Sm Ca Sm P Po P Po Po P Po Ca Sm Sm Sm Sm Sm P P Po Po Po P Po Ca Sm Sm Sm Sm Sm, ×2, 28.31, +27.8
P Po Po Po Po P Po Ca Sm Sm Sm Sm Sm P Po P Po Po P P Ca Sm Sm Sm Sm Sm P Po Po Po Po P Po Ca Sm Sm Sm Sm Sm P Po P Po Po P P Ca Sm Sm Sm Sm Sm, Cm, ×1, 28.62, +25.9
P P P Po Po P Po Ca Sm Sm Sm Sm Sm P P P Po Po P Po Ca Sm Sm Sm Sm Sm Po Po Po Po Po P Po Ca Sm Sm Sm Sm Sm P Po P Po Po P Po Ca Sm Sm Sm Sm Sm, ×2, 28.43, +13.0
P Po P Po Po P Po Ca Sm Sm Sm Sm Sm Po Po P Po Po P Po Ca Sm Sm Sm Sm Sm P Po P Po Po P P Ca Sm Sm Sm Sm Sm P Po P Po Po P Po Ca Sm Sm Sm Sm Sm, ×2, 28.38, +12.4
P Po P Po Po P Po Sm Sm Sm Sm Sm Sm P Po P Po Po P Po Ca Sm Ca Sm Sm Sm P Po P Po Po P Po Ca Sm Sm Sm Sm Sm P Po P Po Po P Po Ca Sm Sm Sm Sm Sm, ×2, 28.20, +28.9
Po Po P Po Po P Po Ca Sm Sm Sm Sm Sm P P P Po Po P Po Ca Sm Sm Sm Sm Sm P Po P Po Po P Po Ca Sm Sm Sm Sm Sm Po Po P Po Po P P Ca Sm Sm Sm Sm Sm, ×2, 28.50, +18.7
P P P Po Po P Po Ca Sm Sm Sm Sm Sm P Po P Po Po P Po Ca Sm Sm Sm Sm Sm Po Po P Po Po P Po Ca Sm Sm Sm Sm Sm P Po P Po Po P Po Ca Sm Sm Sm Sm Sm, ×2, 28.41, +10.0
Po Po P Po Po P Po Ca Sm Sm Sm Sm Sm P P P Po Po P Po Ca Sm Sm Sm Sm Sm Po Po P Po Po P Po Ca Sm Sm Sm Sm Sm P P P Po Po P Po Ca Sm Sm Sm Sm Sm, Cm, ×1, 28.52, +20.4
P Po P Po Po P Po Ca Sm Sm Sm Sm Sm P Po P Po Po P Po Ca Sm Sm Sm Sm Sm P Po P Po Po P Po Ca Sm Sm Sm Sm Sm P Po Po P Po P Po Ca Sm Sm Sm Sm Sm, ×2, 28.40, +18.0
Po Po P Po Po P Po Ca Sm Sm Sm Sm Sm Po P P Po Po P Po Ca Sm Sm Sm Ca Sm Po P P Po Po P Po Sm Sm Sm Sm Sm Sm P Po P Po Po P P Ca Sm Sm Sm Sm Sm, ×2, 28.50, +30.9
Po P P Po Po P Po Ca Sm Sm Ca Sm Sm P P P Po Po P Po Ca Sm Sm Sm Sm Sm P Po P Po Po P Po Sm Sm Sm Sm Sm Sm P Po Po Po Po P Po Ca Sm Sm Sm Sm Sm, ×2, 28.37, +18.7
P P P Po Po P Po Ca Sm Sm Sm Sm Sm P Po P Po Po P Po Ca Sm Sm Sm Sm Sm P P Po Po Po P Po Ca Sm Sm Sm Sm Sm P Po Po Po Po P Po Ca Sm Sm Sm Sm Sm, ×2, 28.30, +18.0
P Po P Po Po P Po Ca Sm Sm Sm Sm Sm Po Po P Po Po P Po Ca Sm Sm Sm Sm Sm P P P Po Po P Po Ca Sm Sm Sm Sm Sm P Po Po Po Po P P Ca Sm Sm Sm Sm Sm, ×2, 28.54, +28.4
Po Po P Po Po P Po Ca Sm Sm Sm Sm Sm P Po P Po Po P Po Ca Sm Sm Sm Sm Sm Po P P Po Po P Po Ca Sm Sm Sm Sm Sm P Po P Po Po P P Ca Sm Sm Sm Sm Sm, ×2, 28.49, +18.2
Po Po P Po Po P Po Ca Sm Sm Sm Sm Sm P Po P Po Po P Po Ca Sm Sm Sm Sm Sm P P P P Po P Po Ca Sm Sm Sm Sm Sm Po Po P Po Po P Po Ca Sm Sm Sm Sm Sm, ×2, 28.48, +20.5
P P P Po Po P Po Ca Sm Sm Ca Sm Sm P Po P Po Po P Po Ca Sm Sm Sm Sm Sm Po P P Po Po P Po Sm Sm Sm Sm Sm Sm P Po Po Po Po P Po Ca Sm Sm Sm Sm Sm, ×2, 28.31, +27.0
P Po P Po Po P Po Ca Sm Sm Sm Sm Sm P Po P Po Po Po Po Ca Sm Sm Sm Sm Sm P Po P Po Po P Po Ca Sm Sm Sm Sm Sm P Po P Po Po P P Ca Sm Sm Sm Sm Sm, ×2, 28.71, +31.5
P P P Po Po P Po Ca Sm Sm Sm Ca Sm P Po P Po Po P Po Sm Sm Sm Sm Sm Sm Po Po P Po Po P Po Ca Sm Sm Sm Sm Sm P Po P Po Po P Po Ca Sm Sm Sm Sm Sm, ×2, 28.32, +20.1
Po Po P Po Po P Po Ca Sm Sm Sm Sm Sm P P P Po Po P Po Ca Sm Sm Sm Sm Sm P P P Po Po P Po Ca Sm Sm Sm Sm Sm P Po Po Po Po P Po Ca Sm Sm Sm Sm Sm, ×2, 28.37, +12.1
Po P P Po Po P Po Ca Sm Sm Sm Sm Sm Po Po Po Po Po P P Ca Sm Sm Sm Sm Sm Po Po P Po Po P Po Ca Sm Sm Sm Sm Sm P P P Po Po P P Ca Sm Sm Sm Sm Sm, ×2, 28.55, +30.5
Po P P Po Po P Po Ca Sm Sm Sm Sm Sm P Po Po Po Po P Po Ca Sm Sm Sm Sm Sm P Po P Po Po P Po Ca Sm Sm Sm Sm Sm P Po P Po Po P P Ca Sm Sm Sm Sm Sm, ×2, 28.45, +20.5
P Po P Po Po P Po Sm Sm Sm Sm Sm Sm P Po P Po Po P Po Ca Sm Sm Sm Ca Sm P Po Po Po Po P Po Ca Sm Sm Sm Sm Sm P Po P Po Po P P Ca Sm Sm Sm Sm Sm, ×2, 28.51, +20.7
P P P Po Po P Po Ca Sm Sm Sm Ca Sm P P P P Po P Po Sm Sm Sm Sm Sm Sm Po Po P Po Po P Po Ca Sm Sm Sm Sm Sm Po Po Po Po Po P Po Ca Sm Sm Sm Sm Sm, ×2, 28.32, +28.7
Po Po P Po Po P Po Ca Sm Sm Sm Sm Sm P Po P Po Po P Po Ca Sm Sm Sm Sm Sm P Po P Po Po P Po Ca Sm Sm Sm Sm Sm P Po P P Po P Po Ca Sm Sm Sm Sm Sm, ×2, 28.44, +11.4
P Po P Po Po P Po Ca Sm Sm Sm Sm Ca P Po P Po Po P Po Ca Sm Sm Sm Sm Sm P Po P Po Po P Po Ca Sm Sm Sm Sm Sm P Po P Po Po P Po Sm Sm Sm Sm Sm Sm, ×2, 28.11, +27.7
P Po P Po Po P Po Ca Sm Sm Sm Sm Sm P Po P Po Po P Po Ca Sm Sm Sm Sm Sm P P P Po Po P Po Ca Sm Sm Sm Sm Sm P Po Po Po Po P Po Ca Sm Sm Sm Sm Sm, ×2, 28.31, +14.8
P P P Po Po P Po Ca Sm Sm Sm Sm Sm Po P P Po Po P Po Ca Sm Sm Sm Sm Sm P Po P Po Po P Po Ca Sm Sm Sm Sm Sm Po Po P Po Po P Po Ca Sm Sm Sm Sm Sm, ×2, 28.34, +15.9
P Po P Po Po P Po Ca Sm Sm Sm Sm Sm P Po Po Po Po P Po Ca Sm Sm Sm Sm Sm P Po P P Po P Po Ca Sm Sm Sm Sm Sm Po Po P Po Po P P Ca Sm Sm Sm Sm Sm, ×2, 28.60, +31.9
P Po P Po Po P Po Ca Sm Sm Sm Sm Sm P Po P Po Po P Po Ca Sm Sm Sm Sm Sm P Po P Po P P Po Ca Sm Sm Sm Sm Sm P Po Po Po Po P Po Ca Sm Sm Sm Sm Sm, ×2, 28.17, +19.2
P Po P Po Po P Po Ca Sm Sm Sm Sm Sm P P P Po Po P Po Ca Sm Sm Sm Sm Sm Po Po P Po Po P Po Ca Sm Sm Sm Sm Sm P Po P Po Po P Po Ca Sm Sm Sm Sm Sm, ×2, 28.43, +10.6
Po Po Po Po Po P Po Ca Sm Sm Sm Sm Sm P P Po Po Po P Po Ca Sm Sm Sm Sm Sm P Po P Po Po P Po Ca Sm Sm Sm Sm Sm P P P Po Po P P Ca Sm Sm Sm Sm Sm, ×2, 28.50, +25.9
P Po P Po Po P Po Ca Sm Sm Sm Ca Sm P Po P Po Po P Po Sm Sm Sm Sm Sm Sm P Po P Po Po P Po Ca Sm Sm Sm Ca Sm P Po P Po Po P Po Sm Sm Sm Sm Sm Sm, Cm, ×1, 28.36, +21.4
P Po P Po Po P Po Ca Sm Sm Sm Sm Sm P P Po Po Po P Po Ca Sm Sm Sm Sm Sm P P P Po Po P Po Ca Sm Sm Sm Sm Sm P Po Po Po Po P Po Ca Sm Sm Sm Sm Sm, ×2, 28.29, +18.0
P Po P Po Po P Po Ca Sm Sm Sm Sm Sm P Po P Po Po P Po Ca Sm Sm Sm Sm Sm P Po Po Po Po P Po Ca Sm Sm Sm Sm Sm P Po P P Po P Po Ca Sm Sm Sm Sm Sm, ×2, 28.42, +17.4
P Po P Po Po P Po Ca Sm Sm Sm Sm Sm P Po P Po Po P Po Ca Sm Sm Sm Sm Sm P Po P Po Po P Po Ca Sm Sm Sm Sm Sm Po Po P Po Po P P Ca Sm Sm Sm Sm Sm, ×2, 28.48, +11.0
Po Po P Po Po P Po Ca Sm Sm Sm Sm Sm P Po P Po Po P Po Ca Sm Sm Sm Sm Sm P Po P Po Po P Po Ca Sm Sm Sm Sm Sm P Po P Po Po P P Ca Sm Sm Sm Sm Sm, ×2, 28.53, +11.8
P Po P Po Po P Po Ca Sm Sm Sm Sm Sm P Po P Po Po P Po Ca Sm Sm Sm Sm Sm P P P Po Po P Po Ca Sm Sm Sm Sm Sm Po Po P Po Po P Po Ca Sm Sm Sm Sm Sm, ×2, 28.34, +9.6
P Po P Po Po P Po Ca Sm Sm Sm Sm Sm P P P Po Po P Po Ca Sm Sm Sm Sm Sm P Po P Po Po P Po Ca Sm Sm Sm Ca Sm Po P Po Po Po P Po Sm Sm Sm Sm Sm Sm, ×2, 28.29, +20.7
P P P Po Po P Po Ca Sm Sm Sm Sm Sm Po P Po Po Po P Po Ca Sm Sm Sm Sm Sm Po P P Po Po P Po Ca Sm Sm Sm Sm Sm P Po P Po Po P Po Ca Sm Sm Sm Sm Sm, ×2, 28.30, +30.4
P Po P Po Po P Po Ca Sm Sm Sm Sm Sm P Po P Po Po P Po Ca Sm Sm Sm Sm Sm P Po P Po P P Po Ca Sm Sm Sm Sm Sm Po Po P Po Po P Po Ca Sm Sm Sm Sm Sm, ×2, 28.22, +14.5
Po Po P Po Po P P Ca Sm Sm Sm Sm Sm P P P Po Po P Po Ca Sm Sm Sm Sm Sm Po Po P Po Po P Po Ca Sm Sm Sm Sm Sm P Po P Po Po P Po Ca Sm Sm Sm Sm Sm, ×2, 28.44, +21.8
P Po P Po Po P Po Ca Sm Sm Sm Sm Sm P Po P Po Po P Po Ca Sm Sm Sm Sm Sm Po Po P Po Po P Po Ca Sm Sm Sm Sm Sm P P P Po Po P Po Ca Sm Sm Sm Sm Sm, ×2, 28.45, +10.6
Po Po P Po Po P Po Ca Sm Sm Sm Sm Sm P Po P Po Po P Po Ca Sm Sm Sm Sm Sm P Po P Po P P Po Ca Sm Sm Sm Sm Sm P Po P Po Po P Po Ca Sm Sm Sm Sm Sm, ×2, 28.24, +16.2
Po P P Po Po P Po Ca Sm Sm Sm Sm Sm P P P Po Po P Po Ca Sm Sm Sm Sm Sm Po Po P Po Po P Po Ca Sm Sm Sm Sm Sm P Po P Po Po P Po Ca Sm Sm Sm Sm Sm, ×2, 28.52, +17.8
Po Po P Po Po P Po Ca Sm Sm Sm Sm Sm P P Po Po Po P Po Ca Sm Sm Sm Sm Sm P P P Po Po P Po Ca Sm Sm Sm Sm Sm P Po P Po Po P Po Ca Sm Sm Sm Sm Sm, ×2, 28.39, +22.5
P P P Po Po P Po Ca Sm Sm Sm Sm Sm P Po P Po Po P Po Ca Sm Sm Sm Sm Sm P Po P Po Po P Po Sm Sm Sm Sm Sm Sm Po Po P Po Po P Po Ca Sm Sm Ca Sm Sm, ×2, 28.22, +24.9
P Po P Po Po P Po Ca Sm Sm Sm Sm Sm P P P Po Po P Po Sm Sm Sm Sm Ca Sm P P P Po Po P Po Ca Sm Sm Sm Sm Sm Po Po Po Po Po P Po Ca Sm Sm Sm Sm Sm, ×2, 28.28, +23.5
Po Po P Po Po P Po Ca Sm Sm Sm Sm Sm P P P Po Po P P Ca Sm Sm Sm Sm Sm Po Po P Po Po P Po Ca Sm Sm Sm Sm Sm Po P P Po Po P Po Ca Sm Sm Sm Sm Sm, ×2, 28.50, +29.4
Po P P Po Po P Po Ca Sm Sm Sm Sm Sm P Po P Po Po P Po Ca Sm Sm Sm Sm Sm P P P Po Po P Po Ca Sm Sm Sm Sm Sm P Po Po Po Po P Po Ca Sm Sm Sm Sm Sm, ×2, 28.38, +21.6
P P P Po Po P Po Ca Sm Sm Sm Sm Sm Po Po P Po Po P Po Ca Sm Sm Sm Sm Sm Po P P Po Po P Po Ca Sm Sm Sm Sm Sm P Po P Po Po P Po Ca Sm Sm Sm Sm Sm, ×2, 28.37, +16.6
P Po P Po Po P Po Ca Sm Sm Sm Sm Sm P Po P Po Po P Po Ca Sm Sm Sm Sm Sm P Po P Po Po P Po Ca Sm Sm Sm Sm Sm P P Po Po Po P Po Ca Sm Sm Sm Sm Sm, ×2, 28.33, +15.6
Po Po P Po Po P Po Ca Sm Sm Sm Sm Sm P Po P Po Po P Po Ca Sm Sm Ca Sm Sm P Po P Po Po P Po Ca Sm Sm Sm Sm Sm P P P Po Po P Po Sm Sm Sm Sm Sm Sm, ×2, 28.35, +24.8
P Po P Po Po P Po Ca Sm Sm Sm Sm Sm P Po P Po Po P Po Ca Sm Sm Sm Sm Sm P Po P P Po P Po Ca Sm Sm Sm Sm Sm P Po Po Po Po P Po Ca Sm Sm Sm Sm Sm, ×2, 28.39, +16.8
P Po P Po Po P Po Ca Sm Sm Sm Sm Sm Po Po P Po Po P Po Ca Sm Sm Sm Sm Sm P P P Po Po P Po Ca Sm Sm Sm Sm Sm P Po P Po Po P Po Ca Sm Sm Sm Sm Sm, ×2, 28.36, +9.6
P Po P Po Po P Po Ca Sm Sm Sm Sm Sm Po Po P Po Po P Po Ca Sm Sm Sm Sm Sm P Po P Po Po P Po Ca Sm Sm Sm Sm Sm P Po P Po Po P P Ca Sm Sm Sm Sm Sm, ×2, 28.50, +11.1
P Po P Po Po P Po Ca Sm Sm Sm Sm Ca P Po P Po Po P Po Sm Sm Sm Sm Sm Sm P Po P Po Po P Po Ca Sm Sm Sm Sm Sm P Po P Po Po P Po Ca Sm Sm Sm Sm Sm, ×2, 28.11, +28.4
Po Po P Po Po P Po Ca Sm Sm Sm Sm Sm P P P Po Po P Po Ca Sm Sm Sm Sm Sm Po Po P Po Po P Po Ca Sm Sm Sm Sm Sm Po P P Po Po P P Ca Sm Sm Sm Sm Sm, ×2, 28.50, +28.8
Po P P Po Po P Po Ca Sm Sm Sm Sm Sm P Po Po Po Po P Po Ca Sm Sm Sm Sm Sm P P P Po Po P Po Ca Sm Sm Ca Sm Sm P Po P Po Po P Po Sm Sm Sm Sm Sm Sm, ×2, 28.27, +31.7
P P P Po Po P Po Ca Sm Sm Sm Sm Sm Po Po P Po Po P Po Ca Sm Sm Sm Sm Sm P P P Po Po P Po Ca Sm Sm Sm Sm Sm P Po Po Po Po P Po Ca Sm Sm Sm Sm Sm, ×2, 28.49, +29.4
P Po P Po Po P Po Ca Sm Sm Sm Sm Sm Po Po P Po Po P Po Ca Sm Sm Sm Sm Sm P P P Po Po P P Ca Sm Sm Sm Sm Sm Po Po P Po Po P Po Ca Sm Sm Sm Sm Sm, ×2, 28.31, +20.1
P Po P Po Po P Po Ca Sm Sm Sm Sm Sm P Po Po Po Po P Po Ca Sm Sm Sm Sm Sm P Po P Po Po P P Ca Sm Sm Sm Sm Sm P Po P Po Po P Po Ca Sm Sm Sm Sm Sm, ×2, 28.39, +17.3
P Po P Po Po P Po Ca Sm Sm Sm Sm Sm P P P Po Po P Po Ca Sm Sm Sm Sm Sm P Po P Po Po P Po Ca Sm Sm Sm Sm Sm Po Po P Po Po P Po Ca Sm Sm Sm Sm Sm, ×2, 28.39, +9.8
P Po P Po Po P Po Ca Sm Sm Ca Sm Sm P Po P Po Po P Po Sm Sm Sm Sm Sm Sm P Po P Po Po P Po Ca Sm Sm Sm Sm Sm P Po P Po Po P Po Ca Sm Sm Sm Sm Sm, ×2, 28.30, +19.4
P Po P Po Po P Po Ca Sm Sm Sm Sm Sm P Po P Po Po P Po Ca Sm Sm Sm Sm Sm P Po P Po Po P Po Ca Sm Sm Sm Sm Sm Po P P Po Po P Po Ca Sm Sm Sm Sm Sm, ×2, 28.36, +8.3
P P P Po Po P Po Ca Sm Sm Ca Sm Sm P Po P Po Po P Po Sm Sm Sm Sm Sm Sm P Po P Po Po P Po Sm Sm Sm Ca Sm Sm P Po Po Po Po P Po Sm Sm Sm Sm Ca Sm, ×2, 28.20, +30.9
P Po P Po Po P Po Ca Sm Sm Sm Sm Sm P Po P Po Po P Po Ca Sm Sm Sm Sm Sm Po P P Po Po P Po Ca Sm Sm Sm Sm Sm P Po P Po Po P Po Ca Sm Sm Sm Sm Sm, ×2, 28.39, +8.8
P Po P P Po P Po Ca Sm Sm Sm Sm Sm P P Po Po Po P Po Ca Sm Sm Sm Ca Sm Po Po P Po Po P Po Ca Sm Sm Sm Sm Sm P P Po Po Po P Po Sm Sm Sm Sm Sm Sm, ×2, 28.51, +23.2
P Po P Po Po P Po Ca Sm Sm Sm Sm Sm P Po P Po Po P Po Ca Sm Sm Sm Sm Sm Po Po P Po Po P Po Ca Sm Sm Sm Sm Sm P Po P Po Po P P Ca Sm Sm Sm Sm Sm, ×2, 28.46, +14.0
P Po P Po Po P Po Sm Sm Sm Sm Ca Sm P Po P Po Po P Po Ca Sm Sm Sm Sm Sm P Po P Po Po P Po Ca Sm Sm Sm Sm Sm P Po P Po Po P Po Ca Sm Sm Sm Sm Sm, ×2, 28.30, +20.3
P P P Po Po P Po Ca Sm Sm Sm Sm Sm P Po P Po Po P Po Ca Sm Sm Sm Sm Sm P Po Po Po Po P Po Ca Sm Sm Sm Sm Sm P Po P Po Po P Po Ca Sm Sm Sm Sm Sm, ×2, 28.36, +8.1
Po Po P Po Po P Po Ca Sm Sm Sm Sm Sm P P P Po Po P Po Ca Sm Sm Sm Sm Sm P Po Po Po Po P Po Ca Sm Sm Sm Sm Sm P P P Po Po P Po Ca Sm Sm Sm Sm Sm, ×2, 28.49, +31.0
Po P P Po Po P Po Ca Sm Sm Sm Sm Sm Po Po P Po Po P Po Ca Sm Sm Sm Sm Sm P P P Po Po P Po Ca Sm Sm Sm Sm Sm P Po P Po Po P Po Ca Sm Sm Sm Sm Sm, ×2, 28.34, +16.9
P P P Po Po P Po Ca Sm Sm Sm Sm Sm P Po P Po Po P Po Ca Sm Sm Sm Sm Sm P Po P Po Po P Po Ca Sm Sm Sm Sm Sm Po P Po Po Po P Po Ca Sm Sm Sm Sm Sm, ×2, 28.38, +21.6
P Po P Po Po P Po Ca Sm Sm Sm Sm Sm P P P Po Po P Po Ca Sm Sm Sm Sm Sm P Po P Po Po P Po Ca Sm Sm Sm Sm Sm P Po Po Po Po P Po Ca Sm Sm Sm Sm Sm, ×2, 28.33, +7.8
P P P Po Po P Po Ca Sm Sm Sm Sm Sm Po Po P Po Po P Po Ca Sm Sm Sm Sm Sm Po Po P P Po P Po Ca Sm Sm Sm Sm Sm P Po P Po Po P Po Ca Sm Sm Sm Sm Sm, ×2, 28.37, +17.1
P P Po Po Po P Po Ca Sm Sm Sm Sm Sm P Po P Po Po P Po Ca Sm Sm Sm Sm Sm P Po P Po Po P Po Ca Sm Sm Sm Sm Sm P Po P Po Po P Po Ca Sm Sm Sm Sm Sm, ×2, 28.35, +15.6

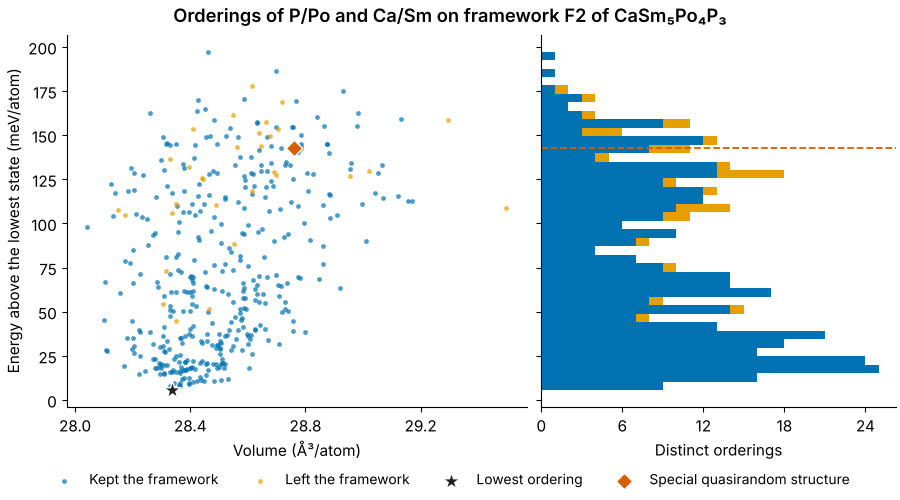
A sample of 416 orderings of P/Po and Ca/Sm in the 52-atom cell of framework F2, weighted towards low energies, lies from +5.7 to +197.4 meV/atom once relaxed. The special quasirandom structure lies at +142.9. In 32 the atoms left the framework.
